# The orderings of SrEuCdSe3O9 on framework F2

The nominal charges in SrEuCdSe3O9 are Sr +2, Eu +2, Cd +2, Se +4 and O -2. This lists ways in which its elements can be arranged on one framework, each relaxed, atoms and cell together. These energies come from a learned interatomic potential, not from DFT, and are for static structures at zero pressure.

Framework F2 was taken from state S35. In its cell of 60 atoms, Sr, Cd and Eu share sites, which gives 34650 arrangements. With the shared sites taken as alike it has space group P-1, and 2 symmetry operations map the cell on itself. 1616 distinct ones were relaxed. A lattice cluster expansion proposed most of them, by importance sampling, but every energy is the potential's own.

The mean cell, in Å and degrees: a 6.523, b 10.265, c 14.090, α 89.5, β 75.5, γ 74.7
Its other atoms, in fractional coordinates:
Se 0.586 0.772 0.739
Se 0.729 0.893 0.925
Se 0.778 0.103 0.570
Se 0.893 0.233 0.758
Se 0.433 0.432 0.907
Se 0.044 0.563 0.592
Se 0.103 0.768 0.239
Se 0.247 0.888 0.424
Se 0.270 0.098 0.070
Se 0.396 0.228 0.257
Se 0.938 0.426 0.404
Se 0.561 0.560 0.094
O 0.963 0.777 0.868
O 0.117 0.604 0.691
O 0.352 0.391 0.809
O 0.697 0.522 0.469
O 0.564 0.649 0.814
O 0.053 0.701 0.528
O 0.133 0.134 0.694
O 0.313 0.942 0.520
O 0.509 0.721 0.644
O 0.359 0.894 0.792
O 0.759 0.971 0.638
O 0.740 0.024 0.856
O 0.279 0.451 0.532
O 0.961 0.269 0.860
O 0.708 0.057 0.471
O 0.546 0.220 0.626
O 0.957 0.281 0.457
O 0.880 0.378 0.703
O 0.479 0.768 0.374
O 0.633 0.605 0.192
O 0.864 0.391 0.303
O 0.200 0.542 0.969
O 0.091 0.638 0.308
O 0.574 0.693 0.027
O 0.628 0.119 0.193
O 0.802 0.939 0.023
O 0.030 0.721 0.141
O 0.869 0.885 0.296
O 0.266 0.961 0.132
O 0.270 0.011 0.348
O 0.795 0.446 0.036
O 0.478 0.268 0.354
O 0.192 0.058 0.972
O 0.036 0.208 0.131
O 0.436 0.295 0.969
O 0.391 0.367 0.195
The shared sites:
1 0.935 0.528 0.859
2 0.387 0.135 0.806
3 0.223 0.798 0.973
4 0.783 0.193 0.022
5 0.728 0.808 0.470
6 0.100 0.859 0.692
7 0.291 0.193 0.519
8 0.535 0.469 0.642
9 0.446 0.525 0.357
10 0.612 0.862 0.188
11 0.890 0.132 0.304
12 0.050 0.469 0.142

Each line gives the elements on the shared sites in that order, the space group before relaxing if it isn't P1, the number of arrangements that symmetry makes the same as this one, the relaxed volume in Å³/atom, and the energy in meV per atom above the lowest state of SrEuCdSe3O9 that the search found. These are the 100 lowest of the 1616, in no order.

Sr Sr Eu Sr Eu Sr Eu Eu Cd Cd Cd Cd, ×2, 14.69, +3.7
Cd Cd Cd Cd Eu Sr Sr Sr Eu Eu Sr Eu, ×2, 14.70, +3.8
Sr Eu Sr Eu Cd Cd Cd Cd Eu Sr Sr Eu, P-1, ×1, 14.70, +4.0
Eu Sr Sr Sr Cd Cd Cd Cd Sr Eu Eu Eu, ×2, 14.69, +3.8
Sr Eu Sr Eu Cd Eu Cd Sr Cd Sr Cd Eu, ×2, 14.69, +3.4
Sr Eu Cd Cd Eu Eu Sr Sr Eu Cd Sr Cd, P-1, ×1, 14.69, +3.4
Sr Eu Eu Sr Sr Sr Eu Eu Cd Cd Cd Cd, ×2, 14.69, +3.8
Eu Eu Sr Sr Sr Eu Eu Sr Cd Cd Cd Cd, ×2, 14.68, +3.9
Eu Cd Eu Eu Sr Cd Cd Cd Sr Sr Sr Eu, ×2, 14.61, +3.7
Cd Cd Eu Sr Sr Cd Eu Cd Sr Eu Eu Sr, ×2, 14.70, +4.0
Sr Eu Sr Eu Cd Sr Eu Sr Cd Cd Cd Eu, ×2, 14.63, +3.9
Sr Sr Eu Eu Cd Cd Cd Cd Sr Eu Eu Sr, ×2, 14.69, +3.6
Sr Sr Sr Eu Eu Sr Eu Eu Cd Cd Cd Cd, ×2, 14.69, +3.9
Sr Sr Cd Cd Eu Eu Sr Eu Eu Cd Sr Cd, ×2, 14.68, +3.6
Sr Cd Sr Sr Eu Cd Cd Cd Eu Eu Sr Eu, ×2, 14.61, +3.9
Sr Eu Sr Sr Cd Eu Eu Eu Cd Cd Cd Sr, ×2, 14.63, +3.7
Eu Cd Eu Sr Sr Cd Cd Cd Sr Eu Sr Eu, ×2, 14.61, +3.9
Cd Cd Cd Cd Eu Sr Sr Sr Eu Sr Eu Eu, ×2, 14.70, +3.9
Cd Cd Cd Cd Sr Sr Sr Eu Eu Eu Sr Eu, ×2, 14.69, +3.8
Eu Eu Cd Cd Sr Eu Sr Sr Sr Cd Eu Cd, ×2, 14.70, +3.9
Cd Cd Cd Cd Sr Sr Eu Sr Eu Sr Eu Eu, ×2, 14.70, +3.9
Cd Cd Sr Eu Sr Cd Sr Cd Eu Sr Eu Eu, ×2, 14.70, +3.6
Eu Sr Eu Sr Sr Eu Eu Sr Cd Cd Cd Cd, ×2, 14.69, +3.8
Sr Sr Eu Sr Cd Cd Cd Cd Eu Sr Eu Eu, ×2, 14.69, +4.0
Sr Sr Sr Sr Cd Cd Cd Cd Eu Eu Eu Eu, ×2, 14.95, +0.8
Eu Sr Eu Sr Eu Eu Sr Sr Cd Cd Cd Cd, ×2, 14.70, +3.9
Cd Cd Cd Cd Sr Eu Sr Sr Sr Eu Eu Eu, ×2, 14.71, +4.0
Sr Sr Sr Eu Cd Cd Cd Cd Eu Eu Sr Eu, ×2, 14.69, +3.9
Cd Cd Sr Sr Sr Cd Eu Cd Eu Sr Eu Eu, ×2, 14.70, +3.8
Sr Sr Sr Eu Cd Cd Cd Cd Eu Sr Eu Eu, ×2, 14.69, +3.7
Sr Sr Cd Cd Eu Sr Eu Eu Sr Cd Eu Cd, ×2, 14.69, +3.9
Cd Cd Cd Cd Eu Sr Eu Eu Sr Eu Sr Sr, ×2, 14.69, +3.8
Eu Eu Cd Cd Sr Eu Sr Eu Sr Cd Sr Cd, ×2, 14.69, +3.5
Cd Cd Cd Cd Sr Sr Sr Sr Eu Eu Eu Eu, ×2, 14.70, +3.5
Eu Sr Eu Sr Sr Eu Sr Eu Cd Cd Cd Cd, ×2, 14.69, +3.6
Sr Eu Cd Cd Sr Sr Eu Eu Sr Cd Eu Cd, ×2, 14.69, +3.9
Eu Sr Eu Sr Cd Cd Cd Cd Eu Eu Sr Sr, ×2, 14.70, +3.8
Cd Cd Cd Cd Eu Sr Sr Eu Eu Sr Sr Eu, ×2, 14.69, +3.9
Cd Cd Cd Cd Eu Eu Sr Sr Eu Eu Sr Sr, ×2, 14.70, +3.9
Sr Sr Eu Sr Cd Cd Cd Cd Eu Eu Sr Eu, ×2, 14.69, +3.9
Cd Cd Eu Eu Sr Cd Sr Cd Sr Eu Eu Sr, ×2, 14.69, +3.8
Sr Sr Cd Cd Eu Eu Eu Sr Sr Cd Eu Cd, ×2, 14.69, +3.9
Eu Sr Cd Cd Sr Eu Sr Eu Eu Cd Sr Cd, ×2, 14.69, +3.9
Sr Eu Sr Sr Eu Eu Sr Eu Cd Cd Cd Cd, ×2, 14.69, +3.9
Sr Eu Sr Eu Cd Sr Eu Eu Cd Cd Cd Sr, ×2, 14.63, +4.0
Cd Cd Eu Sr Eu Cd Sr Cd Eu Eu Sr Sr, ×2, 14.69, +3.9
Sr Sr Sr Eu Cd Cd Cd Cd Eu Eu Eu Sr, ×2, 14.69, +3.8
Cd Sr Cd Cd Eu Sr Eu Sr Sr Eu Eu Cd, ×2, 14.61, +3.9
Eu Eu Sr Eu Cd Cd Cd Cd Sr Sr Eu Sr, ×2, 14.69, +3.8
Eu Sr Sr Sr Cd Cd Cd Cd Eu Eu Sr Eu, ×2, 14.69, +3.9
Cd Cd Eu Eu Sr Cd Sr Cd Sr Sr Eu Eu, ×2, 14.70, +3.8
Cd Cd Sr Eu Sr Cd Sr Cd Sr Eu Eu Eu, ×2, 14.69, +3.7
Eu Sr Eu Sr Eu Sr Eu Sr Cd Cd Cd Cd, ×2, 14.70, +4.0
Eu Sr Eu Sr Cd Cd Cd Cd Eu Sr Sr Eu, ×2, 14.69, +3.9
Cd Eu Cd Cd Sr Sr Eu Sr Sr Eu Eu Cd, ×2, 14.61, +3.9
Cd Cd Cd Cd Eu Sr Sr Eu Eu Eu Sr Sr, ×2, 14.69, +3.9
Sr Eu Sr Eu Cd Sr Cd Sr Cd Eu Cd Eu, ×2, 14.70, +3.6
Sr Eu Cd Cd Sr Eu Eu Sr Sr Cd Eu Cd, ×2, 14.69, +3.9
Cd Cd Cd Cd Eu Sr Sr Sr Sr Eu Eu Eu, ×2, 14.70, +3.8
Cd Cd Cd Cd Eu Eu Sr Eu Sr Sr Eu Sr, ×2, 14.70, +4.0
Cd Cd Cd Eu Sr Cd Eu Eu Sr Sr Eu Sr, ×2, 14.61, +3.9
Cd Cd Sr Eu Eu Cd Sr Cd Eu Eu Sr Sr, ×2, 14.69, +3.8
Cd Cd Eu Eu Sr Cd Sr Cd Sr Eu Sr Eu, ×2, 14.70, +3.5
Eu Eu Sr Eu Sr Sr Eu Sr Cd Cd Cd Cd, ×2, 14.69, +3.9
Eu Eu Cd Cd Eu Sr Sr Eu Sr Cd Sr Cd, ×2, 14.70, +4.0
Sr Sr Eu Cd Eu Eu Sr Sr Eu Cd Cd Cd, ×2, 14.61, +3.9
Sr Sr Eu Sr Cd Cd Cd Cd Eu Eu Eu Sr, ×2, 14.69, +3.6
Sr Eu Cd Cd Eu Sr Sr Sr Eu Cd Eu Cd, ×2, 14.69, +3.8
Cd Cd Cd Cd Sr Sr Eu Eu Eu Sr Eu Sr, ×2, 14.69, +3.6
Cd Cd Cd Cd Eu Eu Sr Eu Sr Eu Sr Sr, ×2, 14.69, +3.8
Cd Cd Cd Cd Eu Eu Eu Sr Sr Sr Eu Sr, ×2, 14.70, +3.9
Eu Sr Eu Sr Sr Sr Eu Eu Cd Cd Cd Cd, ×2, 14.69, +3.4
Sr Eu Sr Sr Eu Eu Eu Sr Cd Cd Cd Cd, ×2, 14.68, +3.7
Cd Cd Sr Sr Eu Cd Eu Cd Sr Sr Eu Eu, ×2, 14.69, +3.9
Eu Eu Eu Sr Sr Sr Sr Eu Cd Cd Cd Cd, ×2, 14.69, +3.7
Eu Sr Cd Cd Eu Eu Sr Sr Eu Cd Sr Cd, ×2, 14.70, +3.8
Eu Eu Eu Sr Cd Cd Cd Cd Sr Sr Eu Sr, ×2, 14.69, +3.8
Eu Sr Sr Eu Cd Cd Cd Cd Eu Sr Sr Eu, ×2, 14.69, +3.9
Cd Cd Sr Sr Eu Cd Eu Cd Eu Eu Sr Sr, ×2, 14.70, +3.7
Sr Sr Sr Eu Cd Cd Cd Cd Sr Eu Eu Eu, ×2, 14.68, +3.7
Eu Sr Eu Eu Sr Sr Sr Eu Cd Cd Cd Cd, ×2, 14.70, +3.6
Eu Eu Sr Sr Cd Eu Cd Sr Cd Sr Cd Eu, ×2, 14.69, +3.8
Sr Eu Cd Cd Sr Eu Eu Eu Sr Cd Sr Cd, ×2, 14.68, +3.7
Sr Eu Cd Cd Eu Sr Eu Sr Eu Cd Sr Cd, ×2, 14.68, +3.8
Sr Eu Cd Cd Eu Eu Sr Eu Sr Cd Sr Cd, ×2, 14.68, +3.7
Cd Cd Cd Eu Sr Cd Sr Sr Eu Eu Sr Eu, ×2, 14.61, +3.8
Cd Cd Cd Cd Eu Sr Sr Sr Eu Eu Eu Sr, ×2, 14.69, +3.7
Eu Cd Sr Sr Eu Cd Cd Cd Eu Sr Sr Eu, ×2, 14.61, +3.9
Sr Eu Cd Cd Eu Sr Sr Eu Eu Cd Sr Cd, ×2, 14.68, +3.9
Eu Sr Eu Eu Cd Sr Sr Sr Cd Cd Cd Eu, ×2, 14.63, +3.7
Eu Sr Eu Cd Eu Eu Sr Sr Sr Cd Cd Cd, ×2, 14.62, +4.0
Eu Sr Eu Sr Cd Cd Cd Cd Sr Eu Eu Sr, P-1, ×1, 14.69, +3.4
Sr Sr Eu Sr Cd Cd Cd Cd Sr Eu Eu Eu, ×2, 14.69, +3.7
Sr Eu Eu Eu Cd Eu Cd Sr Cd Sr Cd Sr, ×2, 14.69, +3.6
Sr Cd Sr Sr Eu Cd Cd Cd Eu Eu Eu Sr, ×2, 14.61, +3.7
Sr Sr Sr Cd Eu Eu Eu Sr Eu Cd Cd Cd, ×2, 14.62, +3.8
Cd Cd Cd Eu Sr Cd Sr Sr Eu Sr Eu Eu, ×2, 14.62, +3.9
Sr Eu Cd Cd Sr Sr Eu Eu Eu Cd Sr Cd, P-1, ×1, 14.68, +3.9
Eu Cd Eu Eu Sr Cd Cd Cd Sr Eu Sr Sr, ×2, 14.61, +3.8
Sr Eu Sr Sr Cd Cd Cd Cd Eu Eu Eu Sr, ×2, 14.70, +3.9

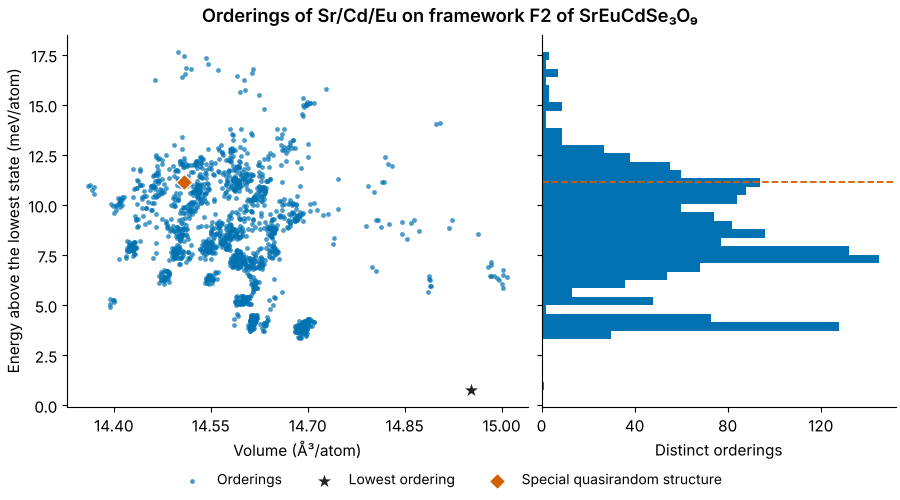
A sample of 1,616 orderings of Sr/Cd/Eu in the 60-atom cell of framework F2, weighted towards low energies, lies from +0.8 to +17.7 meV/atom once relaxed. The special quasirandom structure lies at +11.1.
